# The melt: density, structure, diffusion, conductivity and viscosity: KRb3Ca6Au2F18, polymorph F1

The nominal charges in KRb3Ca6Au2F18 are K +1, Rb +1, Ca +2, Au +1 and F -1.

Classical molecular dynamics of the melt in a learned interatomic potential, with diffusion from mean squared displacements and viscosity from the Green–Kubo relation. A melt has no memory of a polymorph, so this holds for the composition. The box holds 240 atoms for 82 ps, so the melt cannot part into two liquids or lose a gas as a real one might, and diffusion in so small a box is somewhat too slow. The nuclei are classical, and the potential has no explicit electrons.

A box of 240 atoms was melted at 1600 K and drawn out into a cube. Copies were run at 1.05, 1.2 and 1.35 times 1140 K, from which a slab of polymorph F1 showed signs of melting beside its melt in the runs on the crystal. The melting point may lie well below that. Each settled for 12 ps and was measured for 20 ps at zero pressure, and then ran for 50 ps at its mean volume with a weak thermostat. The time step was 2 fs.

A run is left out if it swelled to over 2.5 times the volume of the crystal at rest, as when something boils off, or if its volume drifted steadily by over 6% from the first three tenths of the measured stretch to the last three. So is any run hotter than one that swelled.

| T (K) | Volume over the crystal's | Drift (%) | Kept |
| --- | --- | --- | --- |
| 1200 | 1.28 ± 0.02 | 3.4 | yes |
| 1370 | 1.37 ± 0.02 | 1.2 | yes |
| 1540 | 1.39 ± 0.01 | -2.1 | yes |

At 1200 K the volume still changed by over 3%, so the values there are rough.

## Density and heat capacity

The enthalpy is measured from the crystal at rest, whose volume is 16.21 Å³ per atom. Errors are from five blocks, and are doubled, since a melt's blocks are correlated. The density is 1.66054 × 42.396/V, where 42.396 is the mean atomic mass.

| T set (K) | T found (K) | Enthalpy (meV/atom) | V (Å³/atom) | Density (g/cm³) |
| --- | --- | --- | --- | --- |
| 1200 | 1180 | 423.3 ± 10.2 | 20.82 ± 0.35 | 3.381 ± 0.057 |
| 1370 | 1375 | 496.8 ± 11.5 | 22.22 ± 0.31 | 3.168 ± 0.043 |
| 1540 | 1534 | 552.6 ± 6.5 | 22.50 ± 0.19 | 3.129 ± 0.026 |

A melt that is still settling, or boiling, shows a drift. These are successive tenths of each measured stretch, as the enthalpy and V.

| Tenth | 1200 K | 1370 K | 1540 K |
| --- | --- | --- | --- |
| 1 | 404.2, 20.07 | 499.8, 21.73 | 561.9, 23.17 |
| 2 | 411.0, 20.23 | 486.5, 21.77 | 561.5, 22.38 |
| 3 | 420.4, 20.84 | 474.3, 22.35 | 560.0, 22.88 |
| 4 | 423.9, 20.82 | 497.5, 22.63 | 539.0, 21.76 |
| 5 | 431.4, 20.82 | 520.6, 22.65 | 549.8, 22.15 |
| 6 | 432.1, 21.28 | 514.1, 22.46 | 552.4, 22.81 |
| 7 | 415.6, 20.91 | 505.1, 22.01 | 550.7, 22.88 |
| 8 | 420.6, 20.99 | 495.8, 22.00 | 535.7, 22.42 |
| 9 | 432.1, 21.11 | 492.8, 22.44 | 556.9, 22.02 |
| 10 | 441.1, 21.14 | 481.4, 22.20 | 558.3, 22.56 |

A straight line's slope is Σ (T − T̄) y / Σ (T − T̄)², with the temperatures found, and its error is from the points' errors or their scatter, whichever is larger. With y = ln V the expansion is 14.07/62874 = 224 ± 73 × 10⁻⁶/K, and with y the enthalpy the heat capacity is 23002/62874 = 0.3658 meV/K per atom, or 4.25 ± 0.40 k.

## Structure

g(r) is the density of one element's atoms at a distance r from another's, over their mean density. It was gathered in steps of 0.05 Å, and is printed in steps of 0.1 Å from the first that isn't empty.

At 1200 K:

| r (Å) | F–F | F–K | F–Ca | F–Rb | F–Au | K–K | K–Ca | K–Rb | K–Au | Ca–Ca | Ca–Rb | Ca–Au | Rb–Rb | Rb–Au | Au–Au |
| --- | --- | --- | --- | --- | --- | --- | --- | --- | --- | --- | --- | --- | --- | --- | --- |
| 1.75 | 0 | 0 | 0 | 0 | 0.03 | 0 | 0 | 0 | 0 | 0 | 0 | 0 | 0 | 0 | 0 |
| 1.85 | 0 | 0 | 0.03 | 0 | 1.30 | 0 | 0 | 0 | 0 | 0 | 0 | 0 | 0 | 0 | 0 |
| 1.95 | 0 | 0 | 0.56 | 0 | 5.11 | 0 | 0 | 0 | 0 | 0 | 0 | 0 | 0 | 0 | 0 |
| 2.05 | 0 | 0.02 | 2.84 | 0 | 4.28 | 0 | 0 | 0 | 0 | 0 | 0 | 0 | 0 | 0 | 0 |
| 2.15 | 0.01 | 0.24 | 5.96 | 0.01 | 1.62 | 0 | 0 | 0 | 0 | 0 | 0 | 0 | 0 | 0 | 0 |
| 2.25 | 0.05 | 0.67 | 6.97 | 0.11 | 0.45 | 0 | 0 | 0 | 0 | 0 | 0 | 0 | 0 | 0 | 0 |
| 2.35 | 0.19 | 1.78 | 5.34 | 0.48 | 0.23 | 0 | 0 | 0 | 0 | 0 | 0 | 0 | 0 | 0 | 0.18 |
| 2.45 | 0.43 | 2.37 | 3.57 | 1.08 | 0.21 | 0 | 0 | 0 | 0 | 0 | 0 | 0 | 0 | 0 | 0.95 |
| 2.55 | 0.75 | 2.55 | 2.18 | 1.86 | 0.21 | 0 | 0 | 0 | 0 | 0 | 0 | 0 | 0 | 0 | 3.16 |
| 2.65 | 1.18 | 2.52 | 1.41 | 2.36 | 0.26 | 0 | 0 | 0.02 | 0.03 | 0 | 0 | 0 | 0 | 0.02 | 3.42 |
| 2.75 | 1.50 | 2.21 | 0.96 | 2.34 | 0.38 | 0.13 | 0 | 0 | 0.13 | 0 | 0 | 0.04 | 0 | 0.03 | 3.70 |
| 2.85 | 1.71 | 1.94 | 0.64 | 2.14 | 0.41 | 0.37 | 0.02 | 0.02 | 0.25 | 0.01 | 0 | 0.05 | 0.01 | 0.13 | 3.65 |
| 2.95 | 1.82 | 1.53 | 0.46 | 1.84 | 0.53 | 0.46 | 0.09 | 0.15 | 0.54 | 0.03 | 0.02 | 0.09 | 0.02 | 0.30 | 3.46 |
| 3.05 | 1.79 | 1.34 | 0.40 | 1.58 | 0.59 | 0.21 | 0.10 | 0.16 | 0.96 | 0.17 | 0.06 | 0.16 | 0.11 | 0.68 | 3.40 |
| 3.15 | 1.72 | 0.98 | 0.37 | 1.29 | 0.58 | 0.59 | 0.27 | 0.28 | 1.03 | 0.42 | 0.11 | 0.28 | 0.09 | 1.11 | 2.83 |
| 3.25 | 1.63 | 0.88 | 0.32 | 1.18 | 0.65 | 0.47 | 0.48 | 0.42 | 1.32 | 0.95 | 0.24 | 0.37 | 0.38 | 1.51 | 2.63 |
| 3.35 | 1.46 | 0.77 | 0.36 | 0.94 | 0.72 | 0.97 | 0.88 | 0.40 | 1.71 | 1.61 | 0.44 | 0.47 | 0.45 | 1.86 | 2.28 |
| 3.45 | 1.35 | 0.74 | 0.36 | 0.85 | 0.65 | 0.74 | 1.22 | 1.00 | 1.83 | 2.16 | 0.69 | 0.72 | 0.75 | 1.95 | 2.34 |
| 3.55 | 1.24 | 0.74 | 0.38 | 0.78 | 0.78 | 1.57 | 1.51 | 0.84 | 1.60 | 3.13 | 0.98 | 0.68 | 0.82 | 2.07 | 1.90 |
| 3.65 | 1.15 | 0.69 | 0.44 | 0.75 | 0.78 | 1.27 | 1.91 | 0.94 | 2.07 | 3.26 | 1.28 | 0.88 | 0.81 | 2.40 | 1.90 |
| 3.75 | 1.06 | 0.54 | 0.50 | 0.70 | 0.80 | 1.41 | 1.91 | 1.19 | 1.84 | 3.31 | 1.54 | 0.85 | 1.08 | 2.18 | 1.47 |
| 3.85 | 1.07 | 0.63 | 0.54 | 0.67 | 0.75 | 1.27 | 2.14 | 1.59 | 2.01 | 3.16 | 1.78 | 0.88 | 1.43 | 2.26 | 1.71 |
| 3.95 | 1.04 | 0.59 | 0.63 | 0.66 | 0.81 | 1.79 | 2.19 | 1.42 | 1.85 | 2.93 | 1.92 | 1.01 | 1.33 | 2.26 | 1.45 |
| 4.05 | 1.02 | 0.65 | 0.71 | 0.63 | 0.79 | 1.33 | 2.15 | 1.46 | 1.56 | 2.64 | 2.00 | 0.89 | 1.41 | 2.17 | 1.31 |
| 4.15 | 0.99 | 0.66 | 0.80 | 0.65 | 0.80 | 1.33 | 1.91 | 1.51 | 1.62 | 2.35 | 1.99 | 0.73 | 1.39 | 2.02 | 1.26 |
| 4.25 | 1.02 | 0.70 | 0.89 | 0.67 | 0.82 | 1.48 | 2.00 | 1.69 | 1.79 | 2.19 | 1.71 | 0.69 | 1.66 | 2.05 | 1.33 |
| 4.35 | 1.03 | 0.71 | 1.01 | 0.67 | 0.83 | 1.84 | 1.48 | 1.41 | 1.39 | 1.76 | 1.65 | 0.62 | 1.51 | 1.87 | 1.13 |
| 4.45 | 1.03 | 0.80 | 1.09 | 0.68 | 0.89 | 1.70 | 1.37 | 1.63 | 1.28 | 1.43 | 1.50 | 0.51 | 1.61 | 1.79 | 1.24 |
| 4.55 | 0.97 | 0.84 | 1.24 | 0.74 | 0.88 | 1.68 | 1.33 | 1.48 | 1.38 | 1.17 | 1.27 | 0.53 | 1.39 | 1.59 | 1.20 |
| 4.65 | 0.93 | 0.89 | 1.32 | 0.78 | 0.94 | 1.15 | 1.24 | 1.45 | 0.87 | 0.95 | 1.21 | 0.51 | 1.30 | 1.45 | 1.24 |
| 4.75 | 0.90 | 0.88 | 1.39 | 0.80 | 0.90 | 1.10 | 0.97 | 1.40 | 0.94 | 0.76 | 1.18 | 0.42 | 1.44 | 1.32 | 1.30 |
| 4.85 | 0.86 | 1.02 | 1.42 | 0.84 | 0.90 | 1.09 | 0.97 | 1.18 | 0.80 | 0.65 | 1.04 | 0.48 | 1.14 | 1.22 | 1.21 |
| 4.95 | 0.85 | 1.09 | 1.47 | 0.93 | 0.88 | 0.97 | 0.82 | 1.08 | 0.93 | 0.55 | 0.90 | 0.50 | 1.28 | 1.07 | 1.10 |
| 5.05 | 0.84 | 1.06 | 1.43 | 1.00 | 0.92 | 0.93 | 0.79 | 1.06 | 0.76 | 0.47 | 0.75 | 0.50 | 1.09 | 0.96 | 1.14 |
| 5.15 | 0.86 | 1.18 | 1.43 | 1.05 | 0.92 | 0.94 | 0.60 | 0.88 | 0.81 | 0.44 | 0.73 | 0.52 | 1.12 | 0.93 | 1.30 |
| 5.25 | 0.89 | 1.23 | 1.33 | 1.11 | 0.90 | 0.68 | 0.61 | 0.93 | 0.93 | 0.44 | 0.66 | 0.52 | 0.95 | 0.91 | 1.40 |
| 5.35 | 0.95 | 1.17 | 1.28 | 1.13 | 0.89 | 1.01 | 0.63 | 0.98 | 0.65 | 0.47 | 0.62 | 0.58 | 0.97 | 0.91 | 1.15 |
| 5.45 | 0.98 | 1.25 | 1.25 | 1.17 | 0.93 | 0.77 | 0.56 | 0.90 | 0.74 | 0.53 | 0.58 | 0.62 | 0.93 | 0.90 | 1.27 |
| 5.55 | 0.98 | 1.27 | 1.20 | 1.16 | 0.92 | 0.65 | 0.56 | 0.73 | 0.70 | 0.54 | 0.56 | 0.63 | 1.01 | 0.88 | 1.22 |
| 5.65 | 1.04 | 1.17 | 1.16 | 1.17 | 0.95 | 0.69 | 0.60 | 0.74 | 0.83 | 0.59 | 0.53 | 0.63 | 0.82 | 0.95 | 1.39 |
| 5.75 | 1.03 | 1.18 | 1.12 | 1.16 | 0.94 | 0.45 | 0.58 | 0.74 | 0.85 | 0.68 | 0.55 | 0.69 | 0.95 | 0.86 | 1.19 |
| 5.85 | 1.06 | 1.18 | 1.09 | 1.15 | 0.93 | 0.55 | 0.71 | 0.80 | 0.98 | 0.78 | 0.52 | 0.71 | 0.86 | 0.94 | 1.35 |
| 5.95 | 1.07 | 1.12 | 1.06 | 1.10 | 0.95 | 0.59 | 0.68 | 0.82 | 0.86 | 0.86 | 0.58 | 0.76 | 0.79 | 0.99 | 1.42 |

At 1370 K:

| r (Å) | F–F | F–K | F–Ca | F–Rb | F–Au | K–K | K–Ca | K–Rb | K–Au | Ca–Ca | Ca–Rb | Ca–Au | Rb–Rb | Rb–Au | Au–Au |
| --- | --- | --- | --- | --- | --- | --- | --- | --- | --- | --- | --- | --- | --- | --- | --- |
| 1.75 | 0 | 0 | 0 | 0 | 0.06 | 0 | 0 | 0 | 0 | 0 | 0 | 0 | 0 | 0 | 0 |
| 1.85 | 0 | 0 | 0.08 | 0 | 1.72 | 0 | 0 | 0 | 0 | 0 | 0 | 0 | 0 | 0 | 0 |
| 1.95 | 0 | 0 | 0.89 | 0 | 5.25 | 0 | 0 | 0 | 0 | 0 | 0 | 0 | 0 | 0 | 0 |
| 2.05 | 0 | 0.01 | 3.41 | 0 | 4.33 | 0 | 0 | 0 | 0 | 0 | 0 | 0 | 0 | 0 | 0 |
| 2.15 | 0.02 | 0.25 | 6.24 | 0.02 | 1.78 | 0 | 0 | 0 | 0 | 0 | 0 | 0 | 0 | 0 | 0 |
| 2.25 | 0.07 | 0.94 | 6.53 | 0.18 | 0.61 | 0 | 0 | 0 | 0 | 0 | 0 | 0 | 0 | 0 | 0 |
| 2.35 | 0.21 | 1.63 | 4.97 | 0.63 | 0.31 | 0 | 0 | 0 | 0 | 0 | 0 | 0 | 0 | 0 | 0.24 |
| 2.45 | 0.46 | 2.25 | 3.52 | 1.26 | 0.23 | 0 | 0 | 0 | 0 | 0 | 0 | 0 | 0 | 0 | 1.58 |
| 2.55 | 0.79 | 2.56 | 2.22 | 1.81 | 0.27 | 0 | 0 | 0 | 0 | 0 | 0 | 0 | 0 | 0.01 | 2.72 |
| 2.65 | 1.11 | 2.32 | 1.46 | 2.17 | 0.33 | 0 | 0 | 0 | 0.04 | 0 | 0 | 0.01 | 0 | 0 | 2.64 |
| 2.75 | 1.43 | 2.01 | 0.96 | 2.22 | 0.37 | 0 | 0 | 0.05 | 0.28 | 0 | 0 | 0.02 | 0 | 0.07 | 2.50 |
| 2.85 | 1.62 | 1.78 | 0.73 | 2.04 | 0.44 | 0.13 | 0.03 | 0.02 | 0.36 | 0.03 | 0.01 | 0.07 | 0.01 | 0.24 | 2.52 |
| 2.95 | 1.68 | 1.46 | 0.57 | 1.75 | 0.50 | 0.37 | 0.05 | 0.08 | 0.88 | 0.08 | 0.03 | 0.22 | 0.04 | 0.49 | 1.89 |
| 3.05 | 1.71 | 1.23 | 0.45 | 1.52 | 0.55 | 0.23 | 0.16 | 0.21 | 0.97 | 0.24 | 0.06 | 0.27 | 0.15 | 0.75 | 1.37 |
| 3.15 | 1.61 | 1.06 | 0.41 | 1.31 | 0.57 | 0.54 | 0.35 | 0.32 | 1.36 | 0.52 | 0.17 | 0.39 | 0.24 | 1.14 | 1.95 |
| 3.25 | 1.60 | 0.96 | 0.38 | 1.12 | 0.60 | 0.30 | 0.38 | 0.45 | 1.43 | 0.93 | 0.30 | 0.56 | 0.39 | 1.36 | 1.51 |
| 3.35 | 1.46 | 0.90 | 0.36 | 1.02 | 0.66 | 0.10 | 0.72 | 0.49 | 1.98 | 1.61 | 0.39 | 0.73 | 0.53 | 1.82 | 1.49 |
| 3.45 | 1.35 | 0.69 | 0.40 | 0.89 | 0.72 | 0.71 | 0.98 | 0.79 | 2.08 | 2.15 | 0.68 | 0.80 | 0.70 | 2.01 | 1.41 |
| 3.55 | 1.29 | 0.63 | 0.40 | 0.81 | 0.75 | 0.42 | 1.39 | 0.97 | 2.11 | 2.75 | 0.93 | 0.90 | 0.86 | 1.86 | 1.35 |
| 3.65 | 1.16 | 0.64 | 0.45 | 0.75 | 0.74 | 0.88 | 1.57 | 0.93 | 2.27 | 3.10 | 1.16 | 0.88 | 0.97 | 2.32 | 1.12 |
| 3.75 | 1.14 | 0.62 | 0.50 | 0.72 | 0.75 | 0.60 | 1.58 | 1.21 | 2.02 | 2.99 | 1.44 | 0.97 | 1.12 | 1.95 | 1.06 |
| 3.85 | 1.12 | 0.71 | 0.54 | 0.69 | 0.78 | 0.43 | 1.70 | 1.18 | 2.36 | 2.90 | 1.66 | 1.12 | 1.24 | 2.02 | 1.43 |
| 3.95 | 1.12 | 0.68 | 0.60 | 0.68 | 0.81 | 0.95 | 1.94 | 1.37 | 2.24 | 2.71 | 1.71 | 1.08 | 1.30 | 2.11 | 1.17 |
| 4.05 | 1.09 | 0.63 | 0.71 | 0.67 | 0.80 | 1.29 | 2.07 | 1.53 | 2.15 | 2.52 | 1.91 | 0.93 | 1.50 | 2.10 | 1.08 |
| 4.15 | 1.04 | 0.66 | 0.75 | 0.66 | 0.85 | 0.68 | 1.67 | 1.65 | 1.85 | 2.32 | 1.77 | 0.93 | 1.53 | 2.00 | 1.16 |
| 4.25 | 1.03 | 0.65 | 0.85 | 0.71 | 0.88 | 1.06 | 1.84 | 1.65 | 2.01 | 2.06 | 1.80 | 0.83 | 1.30 | 1.90 | 0.87 |
| 4.35 | 1.01 | 0.66 | 0.95 | 0.72 | 0.91 | 1.01 | 1.68 | 1.37 | 1.53 | 1.76 | 1.77 | 0.76 | 1.42 | 1.66 | 0.87 |
| 4.45 | 0.98 | 0.79 | 1.04 | 0.74 | 0.93 | 0.80 | 1.56 | 1.61 | 1.63 | 1.47 | 1.62 | 0.66 | 1.34 | 1.48 | 1.03 |
| 4.55 | 0.97 | 0.86 | 1.14 | 0.76 | 0.95 | 1.18 | 1.27 | 1.54 | 1.42 | 1.23 | 1.49 | 0.62 | 1.36 | 1.46 | 1.10 |
| 4.65 | 0.92 | 0.87 | 1.25 | 0.80 | 0.96 | 0.64 | 1.30 | 1.52 | 1.26 | 1.02 | 1.37 | 0.62 | 1.18 | 1.32 | 1.06 |
| 4.75 | 0.87 | 0.94 | 1.34 | 0.83 | 0.92 | 0.61 | 1.22 | 1.18 | 1.26 | 0.75 | 1.28 | 0.60 | 1.30 | 1.20 | 1.02 |
| 4.85 | 0.87 | 1.01 | 1.41 | 0.86 | 0.96 | 1.18 | 0.95 | 1.29 | 1.20 | 0.65 | 1.12 | 0.53 | 1.05 | 1.17 | 1.10 |
| 4.95 | 0.85 | 1.01 | 1.37 | 0.99 | 0.96 | 1.00 | 0.71 | 1.40 | 1.09 | 0.64 | 1.04 | 0.61 | 0.99 | 1.06 | 1.17 |
| 5.05 | 0.87 | 1.05 | 1.37 | 1.00 | 0.95 | 0.87 | 0.80 | 1.23 | 0.97 | 0.57 | 0.85 | 0.60 | 1.10 | 1.00 | 0.99 |
| 5.15 | 0.87 | 1.16 | 1.38 | 1.05 | 0.99 | 0.88 | 0.68 | 1.21 | 0.99 | 0.54 | 0.82 | 0.63 | 1.08 | 0.85 | 1.07 |
| 5.25 | 0.88 | 1.17 | 1.32 | 1.07 | 0.94 | 0.77 | 0.64 | 1.03 | 0.86 | 0.48 | 0.81 | 0.63 | 0.97 | 0.86 | 1.11 |
| 5.35 | 0.91 | 1.14 | 1.29 | 1.16 | 0.97 | 0.56 | 0.62 | 1.01 | 0.94 | 0.49 | 0.72 | 0.69 | 0.91 | 0.82 | 1.02 |
| 5.45 | 0.95 | 1.13 | 1.26 | 1.19 | 0.99 | 1.18 | 0.52 | 0.80 | 0.99 | 0.49 | 0.65 | 0.70 | 0.87 | 0.93 | 1.06 |
| 5.55 | 0.95 | 1.13 | 1.18 | 1.16 | 0.96 | 0.41 | 0.62 | 0.94 | 0.83 | 0.57 | 0.68 | 0.77 | 0.88 | 0.93 | 1.22 |
| 5.65 | 1.01 | 1.08 | 1.15 | 1.16 | 0.98 | 0.47 | 0.57 | 0.99 | 1.01 | 0.57 | 0.64 | 0.83 | 0.75 | 0.89 | 1.06 |
| 5.75 | 1.02 | 1.10 | 1.12 | 1.21 | 0.96 | 0.64 | 0.59 | 0.77 | 1.03 | 0.66 | 0.62 | 0.80 | 0.84 | 0.79 | 0.97 |
| 5.85 | 1.02 | 1.13 | 1.08 | 1.12 | 1.02 | 0.65 | 0.56 | 0.75 | 0.98 | 0.71 | 0.68 | 0.92 | 0.81 | 0.91 | 1.01 |
| 5.95 | 1.04 | 1.09 | 1.04 | 1.15 | 0.99 | 0.63 | 0.66 | 0.82 | 0.92 | 0.75 | 0.64 | 0.80 | 0.80 | 0.93 | 1.13 |

At 1540 K:

| r (Å) | F–F | F–K | F–Ca | F–Rb | F–Au | K–K | K–Ca | K–Rb | K–Au | Ca–Ca | Ca–Rb | Ca–Au | Rb–Rb | Rb–Au | Au–Au |
| --- | --- | --- | --- | --- | --- | --- | --- | --- | --- | --- | --- | --- | --- | --- | --- |
| 1.75 | 0 | 0 | 0 | 0 | 0.07 | 0 | 0 | 0 | 0 | 0 | 0 | 0 | 0 | 0 | 0 |
| 1.85 | 0 | 0 | 0.12 | 0 | 1.49 | 0 | 0 | 0 | 0 | 0 | 0 | 0 | 0 | 0 | 0 |
| 1.95 | 0 | 0 | 1.16 | 0 | 4.23 | 0 | 0 | 0 | 0 | 0 | 0 | 0 | 0 | 0 | 0 |
| 2.05 | 0 | 0.11 | 3.73 | 0 | 3.83 | 0 | 0 | 0 | 0 | 0 | 0 | 0 | 0 | 0 | 0 |
| 2.15 | 0.03 | 0.45 | 5.98 | 0.04 | 2.09 | 0 | 0 | 0 | 0 | 0 | 0 | 0 | 0 | 0 | 0 |
| 2.25 | 0.09 | 1.10 | 6.04 | 0.23 | 0.98 | 0 | 0 | 0 | 0 | 0 | 0 | 0 | 0 | 0 | 0 |
| 2.35 | 0.21 | 1.77 | 4.79 | 0.69 | 0.60 | 0 | 0 | 0 | 0 | 0 | 0 | 0 | 0 | 0 | 1.06 |
| 2.45 | 0.47 | 2.23 | 3.23 | 1.31 | 0.39 | 0 | 0 | 0 | 0 | 0 | 0 | 0 | 0 | 0 | 3.52 |
| 2.55 | 0.78 | 2.58 | 2.15 | 1.96 | 0.34 | 0 | 0 | 0 | 0 | 0 | 0 | 0.01 | 0 | 0 | 6.69 |
| 2.65 | 1.13 | 2.22 | 1.47 | 2.19 | 0.40 | 0 | 0.01 | 0 | 0 | 0 | 0 | 0.02 | 0 | 0.03 | 8.42 |
| 2.75 | 1.35 | 2.13 | 0.98 | 2.13 | 0.44 | 0.28 | 0.01 | 0.05 | 0.25 | 0.02 | 0 | 0.05 | 0.03 | 0.10 | 6.14 |
| 2.85 | 1.55 | 1.75 | 0.77 | 1.93 | 0.52 | 0.13 | 0.03 | 0.11 | 0.23 | 0.03 | 0.02 | 0.12 | 0 | 0.19 | 5.53 |
| 2.95 | 1.66 | 1.53 | 0.58 | 1.70 | 0.56 | 0.37 | 0.15 | 0.08 | 0.49 | 0.12 | 0.02 | 0.24 | 0.04 | 0.27 | 4.02 |
| 3.05 | 1.63 | 1.27 | 0.48 | 1.48 | 0.50 | 0.46 | 0.21 | 0.23 | 0.71 | 0.23 | 0.08 | 0.36 | 0.10 | 0.54 | 3.43 |
| 3.15 | 1.61 | 1.10 | 0.45 | 1.30 | 0.59 | 0.64 | 0.44 | 0.39 | 0.92 | 0.58 | 0.19 | 0.37 | 0.23 | 0.85 | 2.79 |
| 3.25 | 1.54 | 0.99 | 0.36 | 1.09 | 0.67 | 0.50 | 0.58 | 0.49 | 0.91 | 0.86 | 0.28 | 0.57 | 0.38 | 1.08 | 2.49 |
| 3.35 | 1.44 | 0.79 | 0.37 | 0.99 | 0.66 | 0.95 | 0.88 | 0.67 | 1.08 | 1.47 | 0.52 | 0.53 | 0.55 | 1.43 | 2.01 |
| 3.45 | 1.35 | 0.88 | 0.41 | 0.92 | 0.65 | 0.81 | 1.33 | 0.80 | 1.44 | 2.01 | 0.72 | 0.72 | 0.70 | 1.53 | 1.60 |
| 3.55 | 1.29 | 0.77 | 0.40 | 0.85 | 0.68 | 0.86 | 1.40 | 1.03 | 1.47 | 2.44 | 0.91 | 0.82 | 0.79 | 1.75 | 1.87 |
| 3.65 | 1.19 | 0.65 | 0.44 | 0.80 | 0.70 | 0.97 | 1.61 | 0.97 | 1.57 | 2.51 | 1.32 | 1.00 | 1.11 | 1.78 | 1.27 |
| 3.75 | 1.13 | 0.65 | 0.50 | 0.77 | 0.72 | 1.22 | 2.09 | 1.26 | 1.62 | 2.61 | 1.44 | 1.09 | 1.10 | 1.85 | 1.37 |
| 3.85 | 1.12 | 0.76 | 0.55 | 0.73 | 0.73 | 1.10 | 1.95 | 1.23 | 1.68 | 2.70 | 1.70 | 1.04 | 1.21 | 1.87 | 1.41 |
| 3.95 | 1.08 | 0.65 | 0.60 | 0.70 | 0.78 | 1.17 | 2.01 | 1.44 | 2.05 | 2.55 | 1.76 | 0.93 | 1.40 | 1.73 | 1.29 |
| 4.05 | 1.08 | 0.71 | 0.65 | 0.72 | 0.78 | 2.16 | 2.05 | 1.36 | 1.44 | 2.38 | 1.85 | 0.96 | 1.32 | 1.87 | 1.34 |
| 4.15 | 1.05 | 0.71 | 0.74 | 0.71 | 0.87 | 1.37 | 2.19 | 1.37 | 1.51 | 2.17 | 1.87 | 0.97 | 1.49 | 1.87 | 1.14 |
| 4.25 | 1.05 | 0.76 | 0.82 | 0.72 | 0.91 | 1.36 | 1.82 | 1.31 | 1.53 | 1.90 | 1.76 | 0.83 | 1.39 | 1.72 | 1.29 |
| 4.35 | 1.00 | 0.77 | 0.89 | 0.75 | 0.91 | 1.70 | 1.60 | 1.24 | 1.56 | 1.70 | 1.80 | 0.79 | 1.27 | 1.55 | 1.08 |
| 4.45 | 0.99 | 0.86 | 1.01 | 0.75 | 0.94 | 1.35 | 1.57 | 1.08 | 1.29 | 1.36 | 1.66 | 0.75 | 1.39 | 1.42 | 1.07 |
| 4.55 | 0.95 | 0.87 | 1.07 | 0.77 | 1.01 | 1.77 | 1.63 | 1.28 | 1.36 | 1.19 | 1.53 | 0.60 | 1.36 | 1.44 | 1.10 |
| 4.65 | 0.88 | 0.89 | 1.22 | 0.80 | 0.99 | 1.25 | 1.30 | 1.34 | 1.05 | 1.00 | 1.48 | 0.63 | 1.18 | 1.23 | 1.08 |
| 4.75 | 0.88 | 0.95 | 1.25 | 0.90 | 1.02 | 0.77 | 1.09 | 1.05 | 1.17 | 0.79 | 1.32 | 0.65 | 1.27 | 1.26 | 1.12 |
| 4.85 | 0.84 | 0.99 | 1.29 | 0.96 | 1.00 | 1.01 | 1.03 | 1.16 | 1.15 | 0.76 | 1.20 | 0.65 | 1.28 | 1.17 | 1.25 |
| 4.95 | 0.86 | 1.06 | 1.32 | 0.98 | 1.01 | 1.19 | 1.10 | 1.05 | 0.87 | 0.59 | 1.10 | 0.59 | 1.10 | 0.95 | 1.04 |
| 5.05 | 0.85 | 1.11 | 1.35 | 1.01 | 0.98 | 1.05 | 0.83 | 0.95 | 0.95 | 0.58 | 0.96 | 0.57 | 1.13 | 1.02 | 1.17 |
| 5.15 | 0.85 | 1.13 | 1.30 | 1.09 | 0.99 | 0.65 | 0.78 | 0.90 | 0.86 | 0.49 | 0.95 | 0.68 | 1.09 | 1.01 | 0.99 |
| 5.25 | 0.90 | 1.16 | 1.29 | 1.10 | 0.96 | 0.90 | 0.76 | 0.88 | 0.98 | 0.53 | 0.79 | 0.65 | 0.88 | 0.88 | 1.17 |
| 5.35 | 0.91 | 1.19 | 1.28 | 1.15 | 0.95 | 1.05 | 0.78 | 0.86 | 1.01 | 0.52 | 0.79 | 0.66 | 0.88 | 0.97 | 1.06 |
| 5.45 | 0.94 | 1.27 | 1.22 | 1.15 | 0.95 | 0.65 | 0.62 | 0.79 | 0.92 | 0.54 | 0.78 | 0.75 | 0.84 | 0.90 | 0.95 |
| 5.55 | 0.95 | 1.26 | 1.18 | 1.19 | 0.96 | 0.80 | 0.71 | 0.78 | 1.01 | 0.60 | 0.70 | 0.74 | 0.87 | 0.87 | 1.04 |
| 5.65 | 0.97 | 1.15 | 1.14 | 1.19 | 0.96 | 0.74 | 0.62 | 0.76 | 1.10 | 0.60 | 0.72 | 0.82 | 0.90 | 0.94 | 1.12 |
| 5.75 | 1.01 | 1.11 | 1.12 | 1.18 | 0.93 | 0.81 | 0.68 | 0.77 | 1.03 | 0.65 | 0.67 | 0.82 | 0.87 | 0.92 | 1.02 |
| 5.85 | 1.01 | 1.14 | 1.07 | 1.15 | 0.96 | 1.07 | 0.77 | 0.75 | 1.00 | 0.67 | 0.67 | 0.82 | 0.79 | 0.92 | 1.12 |
| 5.95 | 1.04 | 1.12 | 1.05 | 1.15 | 0.96 | 0.61 | 0.72 | 0.85 | 0.90 | 0.76 | 0.71 | 0.83 | 0.78 | 0.90 | 1.00 |

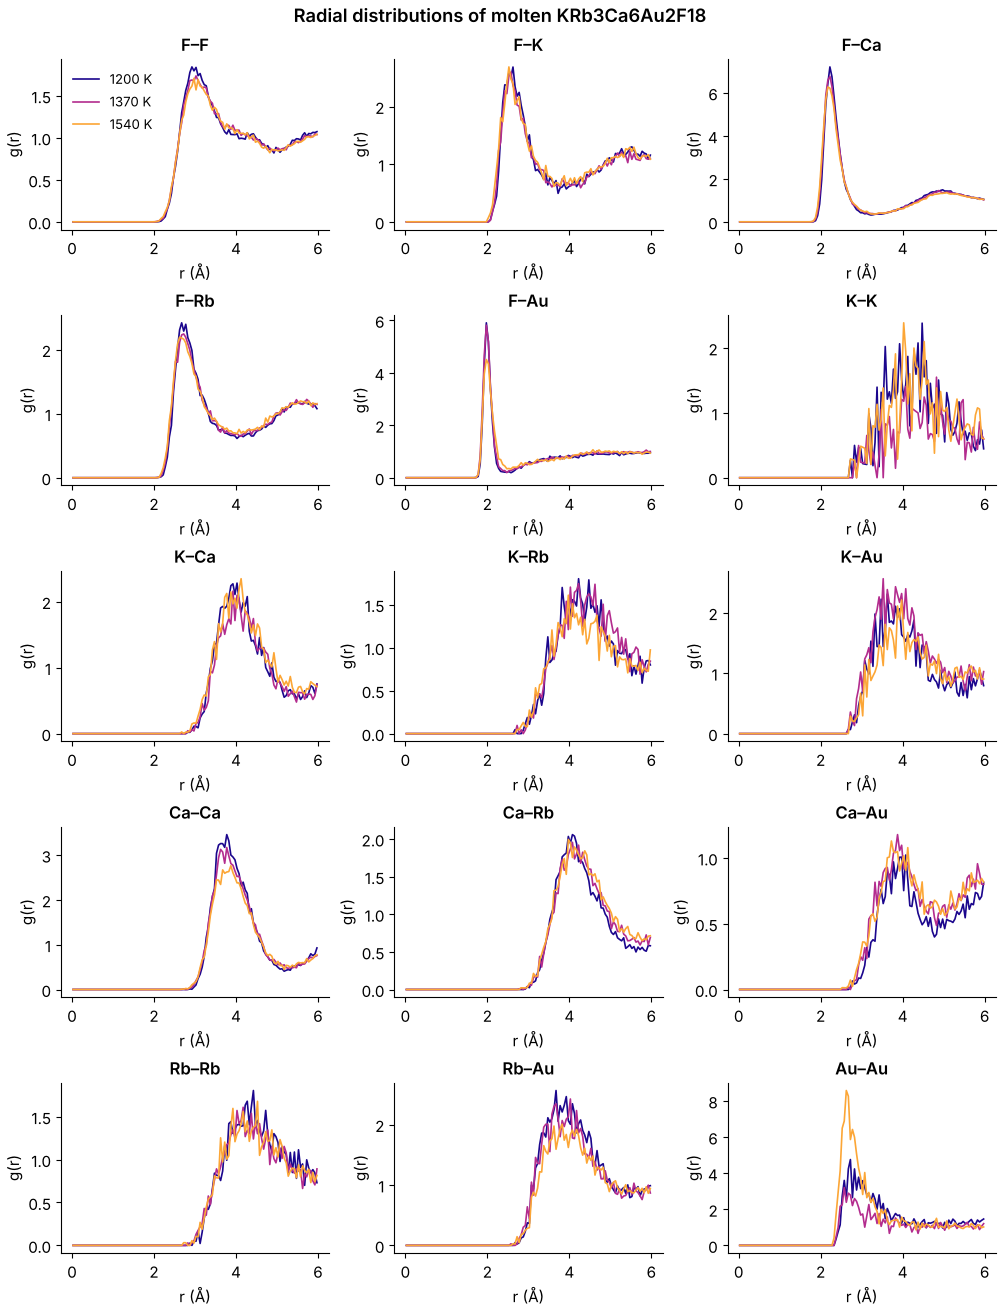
The radial distribution of each pair of elements in molten KRb3Ca6Au2F18, at 1200, 1370 and 1540 K.

The number of neighbours is the integral of 4πr²ρ g(r) out to the minimum after the first peak, on the finer steps. A peak under 0.8 doesn't count, and a pair is left out unless g(r), smoothed, then falls to under 1 and under 0.6 of the peak within the range gathered.

| T (K) | Pair | Peak (Å) | Height | Minimum (Å) | Of the second round the first | Of the first round the second |
| --- | --- | --- | --- | --- | --- | --- |
| 1200 | F–F | 2.93 | 1.8 | 4.95 | 14.56 | 14.56 |
| 1370 | F–F | 3.03 | 1.7 | 4.95 | 13.64 | 13.64 |
| 1540 | F–F | 2.98 | 1.7 | 5.05 | 14.04 | 14.04 |
| 1200 | F–K | 2.62 | 2.7 | 3.80 | 0.37 | 6.65 |
| 1370 | F–K | 2.58 | 2.6 | 3.70 | 0.32 | 5.79 |
| 1540 | F–K | 2.53 | 2.7 | 3.75 | 0.34 | 6.12 |
| 1200 | F–Ca | 2.23 | 7.2 | 3.30 | 2.16 | 6.49 |
| 1370 | F–Ca | 2.23 | 6.8 | 3.35 | 2.10 | 6.29 |
| 1540 | F–Ca | 2.18 | 6.3 | 3.30 | 2.01 | 6.04 |
| 1200 | F–Rb | 2.68 | 2.4 | 4.05 | 1.24 | 7.42 |
| 1370 | F–Rb | 2.73 | 2.2 | 4.15 | 1.22 | 7.34 |
| 1540 | F–Rb | 2.62 | 2.2 | 4.00 | 1.13 | 6.76 |
| 1200 | F–Au | 1.98 | 5.9 | 2.50 | 0.22 | 1.97 |
| 1370 | F–Au | 1.98 | 5.8 | 2.50 | 0.22 | 1.99 |
| 1540 | F–Au | 1.98 | 4.5 | 2.60 | 0.22 | 2.01 |
| 1540 | K–K | 4.03 | 2.4 | 5.50 | 0.95 | 0.95 |
| 1200 | K–Ca | 4.03 | 2.3 | 5.60 | 6.70 | 1.12 |
| 1370 | K–Ca | 3.93 | 2.2 | 5.50 | 5.82 | 0.97 |
| 1540 | K–Ca | 4.12 | 2.3 | 5.70 | 6.89 | 1.15 |
| 1200 | K–Rb | 4.23 | 1.8 | 5.80 | 3.63 | 1.21 |
| 1370 | K–Rb | 4.23 | 1.7 | 5.85 | 3.66 | 1.22 |
| 1540 | K–Rb | 3.98 | 1.6 | 5.85 | 3.18 | 1.06 |
| 1200 | K–Au | 3.83 | 2.1 | 5.50 | 2.29 | 1.14 |
| 1370 | K–Au | 3.83 | 2.4 | 5.55 | 2.64 | 1.32 |
| 1540 | K–Au | 3.98 | 2.2 | 5.20 | 1.81 | 0.91 |
| 1200 | Ca–Ca | 3.78 | 3.5 | 5.25 | 7.09 | 7.09 |
| 1370 | Ca–Ca | 3.78 | 3.2 | 5.35 | 6.68 | 6.68 |
| 1540 | Ca–Ca | 3.88 | 2.8 | 5.20 | 5.96 | 5.96 |
| 1200 | Ca–Rb | 4.08 | 2.1 | 5.85 | 3.39 | 6.78 |
| 1370 | Ca–Rb | 4.08 | 2.0 | 5.75 | 3.25 | 6.50 |
| 1540 | Ca–Rb | 3.98 | 2.0 | 5.85 | 3.50 | 7.01 |
| 1200 | Ca–Au | 4.08 | 1.0 | 4.80 | 0.72 | 2.15 |
| 1370 | Ca–Au | 3.88 | 1.2 | 4.85 | 0.84 | 2.51 |
| 1540 | Ca–Au | 3.73 | 1.1 | 5.05 | 0.95 | 2.85 |
| 1370 | Rb–Rb | 4.17 | 1.6 | 5.65 | 3.02 | 3.02 |
| 1200 | Rb–Au | 3.68 | 2.6 | 5.50 | 2.79 | 4.18 |
| 1370 | Rb–Au | 3.68 | 2.3 | 5.80 | 2.78 | 4.17 |
| 1540 | Rb–Au | 3.83 | 2.0 | 5.55 | 2.32 | 3.48 |
| 1370 | Au–Au | 2.58 | 3.2 | 4.40 | 1.28 | 1.28 |

## Diffusion

The mean squared displacement of F, in Å²:

| Time (ps) | 1200 K | 1370 K | 1540 K |
| --- | --- | --- | --- |
| 0.1 | 0.52 | 0.65 | 0.76 |
| 0.2 | 0.88 | 1.17 | 1.42 |
| 0.3 | 1.17 | 1.62 | 2.00 |
| 0.4 | 1.42 | 2.03 | 2.55 |
| 0.7 | 2.07 | 3.16 | 4.09 |
| 1.2 | 2.98 | 4.84 | 6.44 |
| 1.9 | 4.17 | 7.06 | 9.54 |
| 3.1 | 6.15 | 10.75 | 14.68 |
| 5.0 | 9.14 | 16.16 | 22.74 |
| 7.5 | 12.91 | 23.08 | 33.08 |
| 10.0 | 16.55 | 29.59 | 42.96 |
| 12.5 | 20.13 | 36.19 | 52.48 |
| 15.0 | 23.58 | 42.41 | 61.29 |
| 17.5 | 26.95 | 48.47 | 71.13 |
| 20.0 | 30.59 | 54.07 | 79.71 |

The mean squared displacement of K, in Å²:

| Time (ps) | 1200 K | 1370 K | 1540 K |
| --- | --- | --- | --- |
| 0.1 | 0.50 | 0.62 | 0.69 |
| 0.2 | 1.04 | 1.37 | 1.55 |
| 0.3 | 1.34 | 1.88 | 2.15 |
| 0.4 | 1.57 | 2.28 | 2.66 |
| 0.7 | 2.21 | 3.38 | 4.03 |
| 1.2 | 3.15 | 4.88 | 6.12 |
| 1.9 | 4.32 | 6.88 | 8.95 |
| 3.1 | 6.44 | 9.68 | 13.78 |
| 5.0 | 9.99 | 14.49 | 22.00 |
| 7.5 | 14.23 | 20.55 | 32.51 |
| 10.0 | 18.41 | 25.62 | 42.89 |
| 12.5 | 22.28 | 32.48 | 53.04 |
| 15.0 | 27.63 | 38.55 | 64.34 |
| 17.5 | 34.39 | 45.24 | 78.56 |
| 20.0 | 39.20 | 51.16 | 86.03 |

The mean squared displacement of Ca, in Å²:

| Time (ps) | 1200 K | 1370 K | 1540 K |
| --- | --- | --- | --- |
| 0.1 | 0.26 | 0.33 | 0.38 |
| 0.2 | 0.44 | 0.59 | 0.71 |
| 0.3 | 0.57 | 0.81 | 1.01 |
| 0.4 | 0.68 | 1.00 | 1.28 |
| 0.7 | 0.95 | 1.52 | 2.04 |
| 1.2 | 1.31 | 2.29 | 3.22 |
| 1.9 | 1.76 | 3.35 | 4.82 |
| 3.1 | 2.53 | 5.06 | 7.47 |
| 5.0 | 3.76 | 7.64 | 11.50 |
| 7.5 | 5.41 | 11.05 | 16.44 |
| 10.0 | 7.03 | 14.30 | 21.02 |
| 12.5 | 8.70 | 17.30 | 25.36 |
| 15.0 | 10.01 | 20.28 | 29.67 |
| 17.5 | 11.99 | 23.06 | 34.37 |
| 20.0 | 13.79 | 25.60 | 39.57 |

The mean squared displacement of Rb, in Å²:

| Time (ps) | 1200 K | 1370 K | 1540 K |
| --- | --- | --- | --- |
| 0.1 | 0.29 | 0.34 | 0.38 |
| 0.2 | 0.81 | 0.98 | 1.11 |
| 0.3 | 1.23 | 1.55 | 1.79 |
| 0.4 | 1.53 | 2.00 | 2.35 |
| 0.7 | 2.14 | 3.03 | 3.74 |
| 1.2 | 2.96 | 4.55 | 5.78 |
| 1.9 | 4.02 | 6.55 | 8.34 |
| 3.1 | 5.70 | 9.88 | 12.81 |
| 5.0 | 8.38 | 15.26 | 19.50 |
| 7.5 | 11.74 | 22.37 | 27.48 |
| 10.0 | 15.46 | 29.15 | 36.02 |
| 12.5 | 19.34 | 35.06 | 43.76 |
| 15.0 | 23.14 | 40.87 | 51.18 |
| 17.5 | 27.15 | 46.87 | 58.69 |
| 20.0 | 31.51 | 52.59 | 67.50 |

The mean squared displacement of Au, in Å²:

| Time (ps) | 1200 K | 1370 K | 1540 K |
| --- | --- | --- | --- |
| 0.1 | 0.12 | 0.14 | 0.17 |
| 0.2 | 0.39 | 0.47 | 0.53 |
| 0.3 | 0.71 | 0.87 | 0.97 |
| 0.4 | 1.01 | 1.27 | 1.43 |
| 0.7 | 1.68 | 2.34 | 2.74 |
| 1.2 | 2.39 | 3.69 | 4.57 |
| 1.9 | 3.37 | 5.40 | 6.95 |
| 3.1 | 5.07 | 8.25 | 11.03 |
| 5.0 | 7.45 | 12.86 | 17.05 |
| 7.5 | 10.64 | 18.57 | 23.31 |
| 10.0 | 13.67 | 23.66 | 29.14 |
| 12.5 | 16.94 | 28.11 | 33.49 |
| 15.0 | 19.98 | 33.02 | 37.83 |
| 17.5 | 22.61 | 36.77 | 41.14 |
| 20.0 | 25.92 | 40.40 | 46.06 |

D is a sixth of the slope between a tenth and four tenths of the run, with an error from resampling the atoms. The table has it in 10⁻⁵ cm²/s, which is a tenth of an Å²/ps.

| Element | 1200 K | 1370 K | 1540 K |
| --- | --- | --- | --- |
| F | 2.37 ± 0.14 | 4.22 ± 0.26 | 6.32 ± 0.31 |
| K | 3.27 ± 0.73 | 4.10 ± 0.61 | 7.28 ± 1.50 |
| Ca | 1.10 ± 0.09 | 2.00 ± 0.18 | 3.06 ± 0.30 |
| Rb | 2.57 ± 0.34 | 4.11 ± 0.48 | 5.28 ± 0.72 |
| Au | 2.04 ± 0.27 | 3.06 ± 0.53 | 3.13 ± 0.40 |

## Ionic conductivity

If the ions moved independently with their nominal charges, σ would be Σ N q² D / (V kT), which is 16.02 S/cm when q is in e, D in Å²/ps, V in Å³ and kT in eV. At 1200 K that is 16.02 × (144 × 1² × 0.2368 + 8 × 1² × 0.3266 + 48 × 2² × 0.1100 + 24 × 1² × 0.2568 + 16 × 1² × 0.2040)/(4997 × 0.1034) = 2.09 S/cm. Ions that are bound in a complex move together and carry less. So the second value uses the growth of the squared total dipole, Σ q r, between 1 and 3 ps, in the place of 6 t Σ N q² D. Its error is from five blocks.

| T (K) | Independent (S/cm) | Dipole's growth over 6 t V (e²/Å ps) | Together (S/cm) |
| --- | --- | --- | --- |
| 1200 | 2.09 ± 0.09 | 8.74e-3 ± 2.14e-3 | 1.35 ± 0.33 |
| 1370 | 2.98 ± 0.14 | 1.33e-2 ± 2.68e-3 | 1.80 ± 0.36 |
| 1540 | 3.87 ± 0.17 | 2.20e-2 ± 5.28e-3 | 2.65 ± 0.64 |

## Viscosity

The viscosity is V/kT times the integral of a shear stress's correlation with itself. Five independent shear stresses were followed, each in two halves of the run, and the error is the standard error of those ten. The table has the integral in mPa s against its upper limit.

| Limit (ps) | 1200 K | 1370 K | 1540 K |
| --- | --- | --- | --- |
| 0.2 | 1.46 ± 0.09 | 1.22 ± 0.09 | 1.14 ± 0.08 |
| 0.4 | 2.01 ± 0.16 | 1.57 ± 0.14 | 1.48 ± 0.12 |
| 0.6 | 2.36 ± 0.23 | 1.79 ± 0.18 | 1.65 ± 0.16 |
| 0.8 | 2.62 ± 0.27 | 1.87 ± 0.21 | 1.79 ± 0.21 |
| 1.0 | 2.86 ± 0.33 | 1.98 ± 0.25 | 1.86 ± 0.26 |
| 1.2 | 3.06 ± 0.38 | 2.14 ± 0.27 | 1.89 ± 0.31 |
| 1.4 | 3.20 ± 0.43 | 2.24 ± 0.30 | 1.92 ± 0.36 |
| 1.6 | 3.30 ± 0.49 | 2.35 ± 0.33 | 1.89 ± 0.40 |
| 1.8 | 3.46 ± 0.57 | 2.32 ± 0.34 | 1.92 ± 0.44 |
| 2.0 | 3.56 ± 0.61 | 2.27 ± 0.35 | 2.02 ± 0.48 |
| 2.2 | 3.71 ± 0.65 | 2.20 ± 0.35 | 2.10 ± 0.52 |
| 2.4 | 3.79 ± 0.70 | 2.18 ± 0.38 | 2.08 ± 0.57 |
| 2.6 | 3.77 ± 0.76 | 2.22 ± 0.40 | 2.03 ± 0.60 |
| 2.8 | 3.76 ± 0.85 | 2.20 ± 0.43 | 2.07 ± 0.62 |
| 3.0 | 3.72 ± 0.94 | 2.22 ± 0.43 | 2.22 ± 0.63 |
| 3.2 | 3.76 ± 0.98 | 2.23 ± 0.41 | 2.38 ± 0.62 |
| 3.4 | 3.75 ± 1.01 | 2.31 ± 0.37 | 2.49 ± 0.61 |
| 3.6 | 3.69 ± 1.05 | 2.36 ± 0.34 | 2.57 ± 0.61 |
| 3.8 | 3.58 ± 1.09 | 2.39 ± 0.32 | 2.64 ± 0.61 |
| 4.0 | 3.60 ± 1.16 | 2.43 ± 0.29 | 2.73 ± 0.61 |

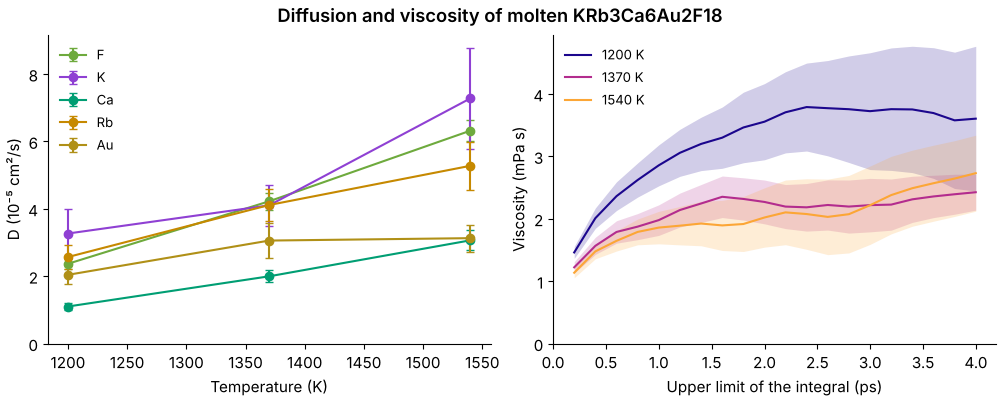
Each element's diffusion coefficient in molten KRb3Ca6Au2F18 against temperature (left), and the Green–Kubo integral of its shear stress with its standard error (right). Its noise grows with the limit, so a viscosity is read from the first stretch that rises by under 15%, if there is one, and leaves out any later drift.

Noise grows with the limit, so the value taken is the mean over the first stretch, from 0.6, 1, 1.4 or 2 ps to twice that, in which the integral rises by under 15%. Half that stretch's change is added to its error in quadrature. Failing such a stretch the last is used, and gives only a lower limit if the rise is larger than the error. At 1200 K it is 3.70 ± 0.89 mPa s, from 2 to 4 ps. At 1370 K it is 2.22 ± 0.34 mPa s, from 1 to 2 ps. At 1540 K it is 1.80 ± 0.26 mPa s, from 0.6 to 1.2 ps.
